# Bound pairs of defects: Cs2KZn6H12Au3N6O30, polymorph F1

The nominal charges in Cs2KZn6H12Au3N6O30 are Cs +1, K +1, Zn +2, H +1, Au +1, N +5 and O -2.

Defects of opposite charge attract, and two antisites that undo each other can sit side by side. So the cheapest neutral exchanges or pairs of vacancies were put in one cell and relaxed, the first on its chosen site and the second on the nearest site of its kind. A vacancy near its own interstitial wasn't tried. Such a pair may heal, but where it doesn't it can be much cheaper than the two apart. Such a cell is neutral, but its dipole still meets its images. That is taken away as for two point charges, of the size that the two have when apart, in the static permittivity, and half of it joins the error bar, taken at their nominal charges if those are larger.

The supercell of 120 atoms, the settings of VASP's r²SCAN+rVV10, the formation energy and the crystal's chemical potentials are those of the native point defects. There the perfect cell's energy was −1161.2097 eV, and HSE06's band edges gave E_v = −0.220 eV and a gap of 3.31 eV.

## The Cs-on-K antisite with the K-on-Cs antisite

The two sites are 5.23 Å apart in the perfect crystal. VASP printed this energy after each step of the relaxation, in eV, and then these last iterations.

```
   1 F= -.11602546E+04 E0= -.11602546E+04  d E =-.682174E-34
   1 F= -.11606621E+04 E0= -.11606621E+04  d E =-.116066E+04
   2 F= -.11607914E+04 E0= -.11607914E+04  d E =-.116079E+04
   3 F= -.11608941E+04 E0= -.11608941E+04  d E =-.116089E+04
   4 F= -.11609109E+04 E0= -.11609109E+04  d E =-.116091E+04
   5 F= -.11609943E+04 E0= -.11609943E+04  d E =-.116099E+04
   6 F= -.11609949E+04 E0= -.11609949E+04  d E =-.116099E+04
   7 F= -.11610310E+04 E0= -.11610310E+04  d E =-.116103E+04
   8 F= -.11610262E+04 E0= -.11610262E+04  d E =-.116103E+04
   9 F= -.11610476E+04 E0= -.11610476E+04  d E =-.116105E+04
  10 F= -.11610476E+04 E0= -.11610476E+04  d E =-.116105E+04
  11 F= -.11610555E+04 E0= -.11610555E+04  d E =-.116106E+04
  12 F= -.11610548E+04 E0= -.11610548E+04  d E =-.116105E+04
  13 F= -.11610602E+04 E0= -.11610602E+04  d E =-.116106E+04
  14 F= -.11610569E+04 E0= -.11610569E+04  d E =-.116106E+04
  15 F= -.11610624E+04 E0= -.11610624E+04  d E =-.116106E+04
  16 F= -.11610610E+04 E0= -.11610610E+04  d E =-.116106E+04
  17 F= -.11610640E+04 E0= -.11610640E+04  d E =-.116106E+04
   1 F= -.11610615E+04 E0= -.11610615E+04  d E =-.559575E-35

       N       E                     dE             d eps       ncg     rms          rms(c)
...
DAV:   5    -0.116106453461E+04    0.59542E-02   -0.49736E-02   824   0.575E-01    0.225E-01
DAV:   6    -0.116106343514E+04    0.10995E-02   -0.86688E-03   936   0.309E-01    0.177E-01
DAV:   7    -0.116106218182E+04    0.12533E-02   -0.15696E-03   760   0.210E-01    0.891E-02
DAV:   8    -0.116106132262E+04    0.85920E-03   -0.18805E-03   768   0.272E-01    0.554E-02
DAV:   9    -0.116106149508E+04   -0.17246E-03   -0.34618E-03   816   0.155E-01    0.563E-02
DAV:  10    -0.116106154820E+04   -0.53120E-04   -0.58873E-04   464   0.736E-02
   1 F= -.11610615E+04 E0= -.11610615E+04  d E =-.559575E-35

  free  energy   TOTEN  =     -1161.06154820 eV
  energy  without entropy=    -1161.06154820  energy(sigma->0) =    -1161.06154820
```

With the other k-point the same atoms gave this.

```
   1 F= -.11611573E+04 E0= -.11611573E+04  d E =-.251304E-41
```

Among the native defects, the two relaxed states gave these values.

| State | E_defect − E_perfect (eV) | Far atoms' constant (V) | E_corr (eV) | E_f against the pure elements, at E_F = 0 (eV) |
|---|---|---|---|---|
| Cs-on-K antisite at 0 | −18.976 | 0.000 | 0.000 | −0.12 |
| K-on-Cs antisite at 0 | 19.120 | 0.000 | 0.000 | 0.27 |

The pair's cell lies −1161.0615 − (−1161.2097) = 0.148 eV from the perfect one, and its largest force ended at 0.098 eV/Å. The relaxation and the second sampling of k took 17 min of wall time on 16 CPU cores. Far apart the two are cheapest at charges 0 and 0, where they cost (−18.976) + (0.000) + (19.120) + (0.000) = 0.144 eV, counting each one's difference and its correction. Their binding energy is 0.144 − (0.148) = 0.00 ± 0.01 eV, where a positive value means that they attract. The error bar covers the k-points, the corrections and the three relaxations, and leaves out strain between images and the functional. An exchange adds and removes nothing, so the pair costs 0.15 eV under any conditions.

## The Au-on-K antisite with the K-on-Au antisite

The two sites are 4.84 Å apart in the perfect crystal. VASP printed this energy after each step of the relaxation, in eV, and then these last iterations.

```
   1 F= -.11544584E+04 E0= -.11544584E+04  d E =-.106890E-16
   1 F= -.11565739E+04 E0= -.11565739E+04  d E =-.115657E+04
   2 F= -.11572381E+04 E0= -.11572381E+04  d E =-.115724E+04
   3 F= -.11576048E+04 E0= -.11576048E+04  d E =-.115760E+04
   4 F= -.11579097E+04 E0= -.11579097E+04  d E =-.115791E+04
   5 F= -.11581723E+04 E0= -.11581723E+04  d E =-.115817E+04
   6 F= -.11583853E+04 E0= -.11583853E+04  d E =-.115839E+04
   7 F= -.11585008E+04 E0= -.11585008E+04  d E =-.115850E+04
   8 F= -.11582865E+04 E0= -.11582865E+04  d E =-.115829E+04
   9 F= -.11588024E+04 E0= -.11588024E+04  d E =-.115880E+04
  10 F= -.11590796E+04 E0= -.11590796E+04  d E =-.115908E+04
  11 F= -.11591000E+04 E0= -.11591000E+04  d E =-.115910E+04
  12 F= -.11591606E+04 E0= -.11591606E+04  d E =-.115916E+04
  13 F= -.11592801E+04 E0= -.11592801E+04  d E =-.115928E+04
  14 F= -.11592800E+04 E0= -.11592800E+04  d E =-.115928E+04
  15 F= -.11593655E+04 E0= -.11593655E+04  d E =-.115937E+04
  16 F= -.11593750E+04 E0= -.11593750E+04  d E =-.115937E+04
  17 F= -.11594025E+04 E0= -.11594025E+04  d E =-.115940E+04
  18 F= -.11594104E+04 E0= -.11594104E+04  d E =-.115941E+04
  19 F= -.11594334E+04 E0= -.11594334E+04  d E =-.115943E+04
  20 F= -.11594371E+04 E0= -.11594371E+04  d E =-.115944E+04
  21 F= -.11594517E+04 E0= -.11594517E+04  d E =-.115945E+04
  22 F= -.11594533E+04 E0= -.11594533E+04  d E =-.115945E+04
  23 F= -.11594707E+04 E0= -.11594707E+04  d E =-.115947E+04
  24 F= -.11594692E+04 E0= -.11594692E+04  d E =-.115947E+04
  25 F= -.11594872E+04 E0= -.11594872E+04  d E =-.115949E+04
  26 F= -.11594881E+04 E0= -.11594881E+04  d E =-.115949E+04
  27 F= -.11595053E+04 E0= -.11595053E+04  d E =-.115951E+04
  28 F= -.11595123E+04 E0= -.11595123E+04  d E =-.115951E+04
  29 F= -.11595439E+04 E0= -.11595439E+04  d E =-.115954E+04
  30 F= -.11594886E+04 E0= -.11594886E+04  d E =-.115949E+04
  31 F= -.11595545E+04 E0= -.11595545E+04  d E =-.115955E+04
  32 F= -.11595625E+04 E0= -.11595625E+04  d E =-.115956E+04
  33 F= -.11595747E+04 E0= -.11595747E+04  d E =-.115957E+04
  34 F= -.11596043E+04 E0= -.11596043E+04  d E =-.115960E+04
  35 F= -.11596092E+04 E0= -.11596092E+04  d E =-.115961E+04
  36 F= -.11596197E+04 E0= -.11596197E+04  d E =-.115962E+04
  37 F= -.11596207E+04 E0= -.11596207E+04  d E =-.115962E+04
  38 F= -.11596284E+04 E0= -.11596284E+04  d E =-.115963E+04
  39 F= -.11596291E+04 E0= -.11596291E+04  d E =-.115963E+04
  40 F= -.11596338E+04 E0= -.11596338E+04  d E =-.115963E+04
  41 F= -.11596364E+04 E0= -.11596364E+04  d E =-.115964E+04
  42 F= -.11596403E+04 E0= -.11596403E+04  d E =-.115964E+04
  43 F= -.11596438E+04 E0= -.11596438E+04  d E =-.115964E+04
  44 F= -.11596474E+04 E0= -.11596474E+04  d E =-.115965E+04
  45 F= -.11596513E+04 E0= -.11596513E+04  d E =-.115965E+04
  46 F= -.11596519E+04 E0= -.11596519E+04  d E =-.115965E+04
  47 F= -.11596570E+04 E0= -.11596570E+04  d E =-.115966E+04
  48 F= -.11596589E+04 E0= -.11596589E+04  d E =-.115966E+04
  49 F= -.11596616E+04 E0= -.11596616E+04  d E =-.115966E+04
  50 F= -.11596627E+04 E0= -.11596627E+04  d E =-.115966E+04
  51 F= -.11596642E+04 E0= -.11596642E+04  d E =-.115966E+04
  52 F= -.11596650E+04 E0= -.11596650E+04  d E =-.115967E+04
   1 F= -.11596666E+04 E0= -.11596666E+04  d E =-.713551E-25

       N       E                     dE             d eps       ncg     rms          rms(c)
...
DAV:   2    -0.115970137636E+04    0.72455E-01   -0.37734E-01   832   0.213E+00    0.105E+00
DAV:   3    -0.115966915820E+04    0.32218E-01   -0.10358E-01   856   0.977E-01    0.487E-01
DAV:   4    -0.115966732328E+04    0.18349E-02   -0.47939E-02   992   0.697E-01    0.262E-01
DAV:   5    -0.115966677002E+04    0.55326E-03   -0.89351E-03   992   0.303E-01    0.144E-01
DAV:   6    -0.115966666261E+04    0.10741E-03   -0.28761E-03   936   0.238E-01    0.870E-02
DAV:   7    -0.115966656458E+04    0.98036E-04   -0.38044E-04   400   0.913E-02
   1 F= -.11596666E+04 E0= -.11596666E+04  d E =-.713551E-25

  free  energy   TOTEN  =     -1159.66656458 eV
  energy  without entropy=    -1159.66656458  energy(sigma->0) =    -1159.66656458
```

With the other k-point the same atoms gave this.

```
   1 F= -.11597403E+04 E0= -.11597403E+04  d E =-.163295E-13
```

Among the native defects, the two relaxed states gave these values.

| State | E_defect − E_perfect (eV) | Far atoms' constant (V) | E_corr (eV) | E_f against the pure elements, at E_F = 0 (eV) |
|---|---|---|---|---|
| Au-on-K antisite at 0 | −39.741 | 0.000 | 0.000 | 4.93 |
| K-on-Au antisite at 0 | 41.117 | 0.000 | 0.000 | −3.56 |

The pair's cell lies −1159.6666 − (−1161.2097) = 1.543 eV from the perfect one, and its largest force ended at 0.104 eV/Å. The relaxation and the second sampling of k took 39 min of wall time on 16 CPU cores. Far apart the two are cheapest at charges 0 and 0, where they cost (−39.741) + (0.000) + (41.117) + (0.000) = 1.377 eV, counting each one's difference and its correction. Their binding energy is 1.377 − (1.543) = −0.17 ± 0.01 eV, where a positive value means that they attract. The error bar covers the k-points, the corrections and the three relaxations, and leaves out strain between images and the functional. An exchange adds and removes nothing, so the pair costs 1.54 eV under any conditions.

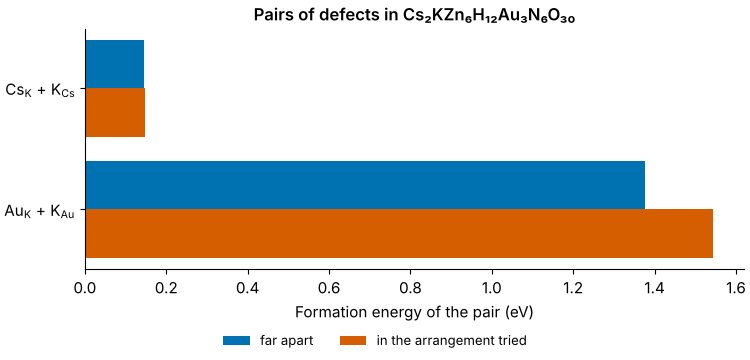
Each neutral pair's formation energy with its two defects far apart, and with the second on the nearest site of its kind to the first one's chosen site, which needn't be the closest pair in the crystal. The difference is their binding energy. A subscript is the site.

One arrangement of each pair was tried: the first defect on its chosen site, and the second on the nearest to that, which needn't be its own best. Another may bind more strongly.
